# Band edges against the vacuum: CoSn4S2N2O12, polymorph S6

The nominal charges in CoSn4S2N2O12 are Co +2, Sn +4, S +6, N -3 and O -2.

## Set-up

The slabs are cut from polymorph S6, as DFT relaxed it. Some spins start up and the others down, as in the lowest order that fits the crystal's cell. No other order or filling of the orbitals was tried in the slabs. U is 2.4 eV on Co, as calculated for this crystal. The crystal's cell and atoms were relaxed without U, and are kept. The slabs are those of the surface energies, with the same indices.

A crystal's levels have no zero of their own, so a slab ties them to the vacuum. A thin slab's own levels are moved by its faces and by confinement, so the crystal's edges are carried into it instead, by the potential at the cores of the atoms in its middle. The ionisation energy runs from the valence top to the vacuum, and the electron affinity from the conduction bottom. Both depend on the face, through its dipole.

## The crystal

In r²SCAN+rVV10+U on a 4×3×1 mesh, VASP printed the potential at each atom's core, and the levels at the k-points of the two edges:

```
 average (electrostatic) potential at core
       1-123.8128       2-123.8020       3-123.5950       4-123.5951       5-120.6571
       6-120.6999       7-120.6920       8-120.7813       9-120.5088      10-120.9074
      11-121.3633      12-120.5061      13-120.4073      14-121.4170      15-120.7001
      16-119.9072      17-120.6915      18-120.7654      19-120.7857      20-120.6628
      21-120.7498      22-120.9070      23-121.3617      24-122.0328      25-120.4079
      26-121.4172      27-120.7694      28-121.6640      29-139.9762      30-142.9352
      31-145.6344      32-144.4821      33 -92.6184      34 -92.6159      35 -82.6196
      36 -82.7294      37 -82.8706      38 -82.8157      39 -82.7317      40 -82.7296
      41 -82.7701      42 -82.8145

 spin component 1
 k-point     6 :       0.5000    0.3333    0.0000
  band No.  band energies     occupation 
    165       2.4449      1.00000
    166       2.5354      1.00000
    167       3.0736      1.00000
    168       5.9764      0.00000
    169       6.2548      0.00000
    170       6.2687      0.00000

 spin component 1
 k-point     1 :       0.0000    0.0000    0.0000
  band No.  band energies     occupation 
    165       2.0586      1.00000
    166       2.1468      1.00000
    167       2.6870      1.00000
    168       4.2417      0.00000
    169       5.4147      0.00000
    170       5.8790      0.00000
```

The highest filled level is 3.074 eV and the lowest empty one 4.242, on the crystal's own zero. The gap on this mesh is 1.168 eV.

## The (001) face

The slab has 42 atoms in 1 repeat of the crystal, and as cut is 17.7 Å thick. No thicker one was run in DFT.

This is VASP's electrostatic energy of an electron, averaged over planes, on the slab's own zero. Each pair is a height above the slab's middle in Å and the energy in eV.

```
−15.50 6.389; −15.00 6.389; −14.50 6.389; −14.00 6.388; −13.50 6.387; −13.00 6.386; −12.50 6.384; −12.00 6.382; −11.50 6.378; −11.00 6.370; −10.50 6.330; −10.00 6.069; −9.50 4.265; −9.00 −0.813; −8.50 0.972; −8.00 2.096; −7.50 2.527; −7.00 4.727; −6.50 2.034; −6.00 0.122; −5.50 −8.758; −5.00 −3.726; −4.50 −9.718; −4.00 −11.749; −3.50 −1.043; −3.00 −2.382; −2.50 −8.509; −2.00 −7.974; −1.50 −7.651; −1.00 −5.777; −0.50 −5.531; 0.00 −7.547; 0.50 −7.942; 1.00 −7.025; 1.50 −5.647; 2.00 −6.683; 2.50 −6.866; 3.00 −7.560; 3.50 −6.502; 4.00 −6.111; 4.50 −6.666; 5.00 −6.946; 5.50 −7.219; 6.00 −6.407; 6.50 −6.521; 7.00 −5.935; 7.50 −0.499; 8.00 3.034; 8.50 −0.440; 9.00 −5.399; 9.50 2.639; 10.00 5.893; 10.50 6.346; 11.00 6.408; 11.50 6.411; 12.00 6.406; 12.50 6.400; 13.00 6.395; 13.50 6.390; 14.00 6.387; 14.50 6.385; 15.00 6.384; 15.50 6.383
```

The vacuum level, read 1.5 Å from the cell's edge, is 6.389 eV below the slab and 6.385 above it. It changes by 0.004 eV over the next 0.7 Å inward.

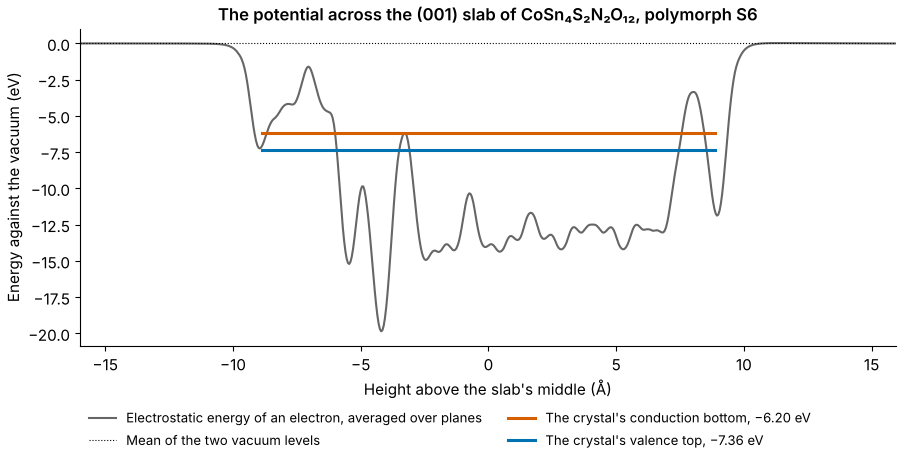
The potential across the (001) slab in r²SCAN+rVV10+U, with the crystal's band edges placed on it.

VASP printed the potential at each atom's core, and the levels at the k-points of the slab's highest filled one and its lowest empty one:

```
 average (electrostatic) potential at core
       1-127.5574       2-127.5577       3-127.5973       4-127.6144       5-124.7419
       6-125.3659       7-125.3561       8-126.0332       9-124.5409      10-124.5343
      11-124.9554      12-124.9531      13-124.7126      14-124.8320      15-124.8536
      16-124.8288      17-124.7534      18-124.7534      19-124.7317      20-124.7319
      21-124.7920      22-124.6772      23-125.6792      24-123.8734      25-125.4126
      26-125.4226      27-124.4489      28-124.4494      29-149.6317      30-143.9889
      31-148.4880      32-146.9355      33 -96.6254      34 -96.6371      35 -86.8139
      36 -86.9071      37 -86.7870      38 -86.7864      39 -86.6711      40 -86.7993
      41 -86.8294      42 -86.8362

 spin component 1
 k-point    11 :       0.4000    0.5000    0.0000
  band No.  band energies     occupation 
    165      -1.6272      1.00000
    166      -1.4830      1.00000
    167      -0.8926      1.00000
    168       1.9927      0.00000
    169       2.2410      0.00000
    170       2.2522      0.00000

 spin component 2
 k-point     1 :       0.0000    0.0000    0.0000
  band No.  band energies     occupation 
    165      -1.9418      1.00000
    166      -1.8885      1.00000
    167      -1.3188      1.00000
    168       0.1814      0.00000
    169       1.3520      0.00000
    170       1.8534      0.00000
```

The potential at each atom's core, in eV, is compared with that at the same site of the crystal. The atoms marked as inner give the shift between the two zeros, and the others show how far the face's influence reaches.

| Atom | Height (Å) | In the slab | In the crystal | Shift | Inner |
| --- | --- | --- | --- | --- | --- |
| N 2 | −9.07 | −127.558 | −123.595 | −3.963 |  |
| N 1 | −8.91 | −127.557 | −123.595 | −3.962 |  |
| N 3 | −8.30 | −127.597 | −123.802 | −3.795 |  |
| N 4 | −7.60 | −127.614 | −123.813 | −3.802 |  |
| O 5 | −6.50 | −124.742 | −120.750 | −3.992 |  |
| S 29 | −5.50 | −149.632 | −145.634 | −3.997 |  |
| O 7 | −5.50 | −125.356 | −121.362 | −3.994 |  |
| O 6 | −5.49 | −125.366 | −121.363 | −4.003 |  |
| S 30 | −4.22 | −143.989 | −139.976 | −4.013 |  |
| Co 34 | −4.22 | −96.637 | −92.616 | −4.021 |  |
| Co 33 | −4.21 | −96.625 | −92.618 | −4.007 |  |
| O 8 | −4.10 | −126.033 | −122.033 | −4.000 |  |
| O 9 | −2.67 | −124.541 | −120.509 | −4.032 | yes |
| O 10 | −2.67 | −124.534 | −120.506 | −4.028 | yes |
| Sn 35 | −2.01 | −86.814 | −82.770 | −4.044 | yes |
| Sn 36 | −1.86 | −86.907 | −82.871 | −4.037 | yes |
| O 11 | −1.14 | −124.955 | −120.907 | −4.048 | yes |
| O 12 | −1.14 | −124.953 | −120.907 | −4.046 | yes |
| O 13 | −0.41 | −124.713 | −120.663 | −4.050 | yes |
| O 14 | −0.30 | −124.832 | −120.781 | −4.051 | yes |
| Sn 37 | 0.46 | −86.787 | −82.730 | −4.057 | yes |
| Sn 38 | 0.46 | −86.786 | −82.729 | −4.057 | yes |
| O 15 | 1.32 | −124.854 | −120.786 | −4.068 | yes |
| O 16 | 1.32 | −124.829 | −120.765 | −4.063 | yes |
| O 17 | 1.99 | −124.753 | −120.692 | −4.062 | yes |
| O 18 | 1.99 | −124.753 | −120.692 | −4.061 | yes |
| Sn 39 | 2.84 | −86.671 | −82.620 | −4.051 | yes |
| Sn 40 | 2.88 | −86.799 | −82.732 | −4.068 | yes |
| O 19 | 3.77 | −124.732 | −120.700 | −4.032 |  |
| O 20 | 3.77 | −124.732 | −120.700 | −4.032 |  |
| O 22 | 4.36 | −124.677 | −120.657 | −4.020 |  |
| O 21 | 4.37 | −124.792 | −120.769 | −4.023 |  |
| Sn 41 | 5.28 | −86.829 | −82.814 | −4.015 |  |
| Sn 42 | 5.28 | −86.836 | −82.816 | −4.020 |  |
| O 23 | 6.16 | −125.679 | −121.664 | −4.015 |  |
| O 24 | 6.26 | −123.873 | −119.907 | −3.966 |  |
| O 25 | 6.75 | −125.413 | −121.417 | −3.996 |  |
| O 26 | 6.76 | −125.423 | −121.417 | −4.005 |  |
| S 31 | 7.20 | −148.488 | −144.482 | −4.006 |  |
| S 32 | 8.79 | −146.935 | −142.935 | −4.000 |  |
| O 27 | 9.02 | −124.449 | −120.407 | −4.042 |  |
| O 28 | 9.12 | −124.449 | −120.408 | −4.041 |  |

The 16 inner atoms' mean shift is −4.051 eV, with a scatter of 0.006 about a slope that, if it went on, would drop 0.05 eV from the middle to a side.

So the crystal's valence top lies at 3.074 + (−4.051) = −0.977 eV on the slab's zero. The ionisation energy is 6.387 − (−0.977) = 7.364 eV, as the mean of 7.37 below and 7.36 above. The electron affinity is that less the gap, 7.364 − 1.168 = 6.196 eV.

To test the mesh, the slab's starting geometry is run on 5×4×1 and on 7×5×1. The cores' potentials and the planar averages, on each in turn:

```
 average (electrostatic) potential at core
       1-127.9076       2-127.9109       3-127.9730       4-127.9951       5-125.1035
       6-125.6641       7-125.6603       8-126.0367       9-124.5544      10-124.5618
      11-125.0029      12-125.0032      13-124.7605      14-124.8791      15-124.8975
      16-124.8764      17-124.8186      18-124.8236      19-124.9132      20-124.9289
      21-124.9036      22-124.8546      23-125.8148      24-123.9939      25-125.5311
      26-125.4192      27-123.8940      28-124.2276      29-149.9435      30-144.0746
      31-148.5484      32-146.7041      33 -96.7222      34 -96.7107      35 -86.8570
      36 -86.9587      37 -86.8379      38 -86.8386      39 -86.7902      40 -86.9152
      41 -86.9260      42 -86.9475

−14.50 6.119; −13.00 6.124; −11.50 6.128; −10.00 5.722; −8.50 −0.426; −7.00 3.378; −5.50 −8.991; −4.00 −11.393; −2.50 −8.529; −1.00 −5.823; 0.50 −7.993; 2.00 −6.743; 3.50 −7.085; 5.00 −7.250; 6.50 −7.266; 8.00 3.196; 9.50 0.310; 11.00 7.048; 12.50 7.069; 14.00 7.068

 average (electrostatic) potential at core
       1-127.9097       2-127.9129       3-127.9756       4-127.9969       5-125.1044
       6-125.6649       7-125.6611       8-126.0370       9-124.5568      10-124.5640
      11-125.0042      12-125.0045      13-124.7617      14-124.8802      15-124.8978
      16-124.8767      17-124.8184      18-124.8233      19-124.9121      20-124.9278
      21-124.9026      22-124.8530      23-125.8126      24-123.9926      25-125.5294
      26-125.4176      27-123.8929      28-124.2265      29-149.9445      30-144.0764
      31-148.5469      32-146.7030      33 -96.7232      34 -96.7117      35 -86.8576
      36 -86.9597      37 -86.8374      38 -86.8380      39 -86.7888      40 -86.9136
      41 -86.9240      42 -86.9455

−14.50 6.124; −13.00 6.127; −11.50 6.127; −10.00 5.717; −8.50 −0.431; −7.00 3.375; −5.50 −8.992; −4.00 −11.394; −2.50 −8.530; −1.00 −5.822; 0.50 −7.992; 2.00 −6.742; 3.50 −7.082; 5.00 −7.247; 6.50 −7.263; 8.00 3.199; 9.50 0.312; 11.00 7.048; 12.50 7.067; 14.00 7.064
```

The vacuum level less the inner cores' mean is 6.593 − (−110.586) = 117.179 eV on the first, and 6.594 − (−110.586) = 117.180 on the second.

At each point of the relaxation the driver returned the mean vacuum level and the held cores' mean potential, in eV.

| Point | Vacuum | Cores | Difference |
| --- | --- | --- | --- |
| 1 | 6.593 | −110.586 | 117.179 |
| 2 | 6.227 | −110.351 | 116.578 |
| 3 | 6.387 | −110.530 | 116.917 |

For both energies the error in eV is 0.006 for the inner cores' scatter, 0.050 for the field inside, 0.339 for the last step of the relaxation and 0.001 for the mesh, which combine as √(0.006² + 0.050² + 0.339² + 0.001²) = 0.343. The slab's highest filled level lies 0.08 eV above the crystal's valence top. Within the atoms' spheres it is 56% Co d, 26% O p and 13% S p, with under 1% on the 24% of the atoms that lie within 2.5 Å of the outermost. The slab's lowest empty level lies 0.01 eV below the crystal's conduction bottom. Within the atoms' spheres it is 40% Sn s, 26% O s and 21% O p, with 6% on the 24% of the atoms that lie within 2.5 Å of the outermost.

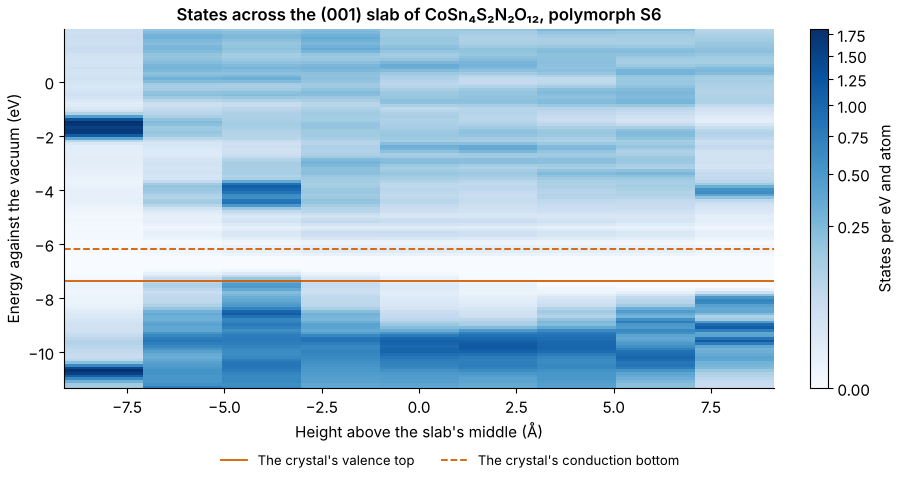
The density of states in slices across the (001) slab in r²SCAN+rVV10+U, counting only what lies within the atoms' spheres, with each atom shared between its two nearest slices. It comes from a 5×4×1 mesh with each level broadened by a Gaussian of 0.1 eV, so edges are blurred and a wide band can show false dips. The colour scale is stretched at its low end, so that faint states show.

These are the states per eV and atom near the edges, by slices of height in Å. Energies are in eV from the crystal's valence top.

| Energy | −9.1 to −7.1 | −7.1 to −5.1 | −5.1 to −3.0 | −3.0 to −1.0 | −1.0 to 1.0 | 1.0 to 3.0 | 3.0 to 5.1 | 5.1 to 7.1 | 7.1 to 9.1 |
| --- | --- | --- | --- | --- | --- | --- | --- | --- | --- |
| −2.32 | 0.097 | 0.753 | 0.754 | 0.753 | 1.036 | 1.145 | 1.005 | 0.488 | 0.787 |
| −2.12 | 0.078 | 0.770 | 0.783 | 0.833 | 1.004 | 0.986 | 0.922 | 0.356 | 0.846 |
| −1.92 | 0.042 | 0.525 | 0.677 | 0.444 | 0.524 | 0.725 | 0.788 | 0.573 | 0.388 |
| −1.72 | 0.033 | 0.375 | 0.720 | 0.397 | 0.231 | 0.246 | 0.361 | 0.474 | 1.122 |
| −1.52 | 0.029 | 0.365 | 0.699 | 0.322 | 0.114 | 0.109 | 0.247 | 0.746 | 0.467 |
| −1.32 | 0.015 | 0.315 | 0.895 | 0.276 | 0.059 | 0.039 | 0.098 | 0.288 | 0.109 |
| −1.12 | 0.010 | 0.297 | 1.029 | 0.225 | 0.044 | 0.030 | 0.145 | 0.468 | 0.365 |
| −0.92 | 0.002 | 0.107 | 0.489 | 0.076 | 0.017 | 0.011 | 0.045 | 0.147 | 0.434 |
| −0.72 | 0.001 | 0.073 | 0.362 | 0.073 | 0.014 | 0.008 | 0.026 | 0.089 | 0.677 |
| −0.52 | 0.001 | 0.062 | 0.273 | 0.059 | 0.008 | 0.003 | 0.007 | 0.026 | 0.208 |
| −0.32 | 0.001 | 0.071 | 0.358 | 0.042 | 0.011 | 0.002 | 0.001 | 0.000 | 0.002 |
| −0.12 | 0.001 | 0.107 | 0.468 | 0.052 | 0.011 | 0.001 | 0.000 | 0.000 | 0.000 |
| 0.08 | 0.000 | 0.047 | 0.178 | 0.020 | 0.003 | 0.000 | 0.000 | 0.000 | 0.000 |
| 0.28 | 0.000 | 0.003 | 0.012 | 0.001 | 0.000 | 0.000 | 0.000 | 0.000 | 0.000 |
| 0.48 | 0.000 | 0.000 | 0.000 | 0.000 | 0.000 | 0.000 | 0.000 | 0.000 | 0.000 |
| 0.68 | 0.000 | 0.000 | 0.000 | 0.000 | 0.000 | 0.000 | 0.000 | 0.000 | 0.000 |
| 0.88 | 0.000 | 0.000 | 0.000 | 0.000 | 0.000 | 0.000 | 0.000 | 0.000 | 0.000 |
| 1.08 | 0.000 | 0.001 | 0.004 | 0.009 | 0.009 | 0.008 | 0.006 | 0.005 | 0.002 |
| 1.28 | 0.000 | 0.000 | 0.002 | 0.005 | 0.005 | 0.005 | 0.003 | 0.002 | 0.001 |
| 1.48 | 0.000 | 0.000 | 0.001 | 0.003 | 0.003 | 0.002 | 0.001 | 0.001 | 0.000 |
| 1.68 | 0.000 | 0.004 | 0.016 | 0.040 | 0.039 | 0.033 | 0.023 | 0.014 | 0.004 |
| 1.88 | 0.000 | 0.002 | 0.009 | 0.023 | 0.023 | 0.020 | 0.013 | 0.008 | 0.002 |
| 2.08 | 0.000 | 0.003 | 0.013 | 0.030 | 0.027 | 0.021 | 0.015 | 0.009 | 0.002 |
| 2.28 | 0.001 | 0.005 | 0.024 | 0.054 | 0.044 | 0.038 | 0.029 | 0.022 | 0.007 |
| 2.48 | 0.000 | 0.006 | 0.030 | 0.044 | 0.022 | 0.019 | 0.022 | 0.022 | 0.009 |
| 2.68 | 0.001 | 0.030 | 0.171 | 0.099 | 0.045 | 0.036 | 0.044 | 0.043 | 0.021 |
| 2.88 | 0.004 | 0.144 | 0.875 | 0.187 | 0.077 | 0.048 | 0.060 | 0.055 | 0.038 |
| 3.08 | 0.004 | 0.098 | 0.584 | 0.159 | 0.072 | 0.051 | 0.093 | 0.088 | 0.199 |
| 3.28 | 0.004 | 0.152 | 0.846 | 0.165 | 0.075 | 0.055 | 0.089 | 0.101 | 0.591 |
| 3.48 | 0.002 | 0.184 | 1.122 | 0.138 | 0.073 | 0.074 | 0.113 | 0.136 | 0.323 |

## The alignment

| Face | Ionisation energy, r²SCAN+rVV10+U (eV) | Electron affinity (eV) |
| --- | --- | --- |
| (001) | 7.36 | 6.20 |

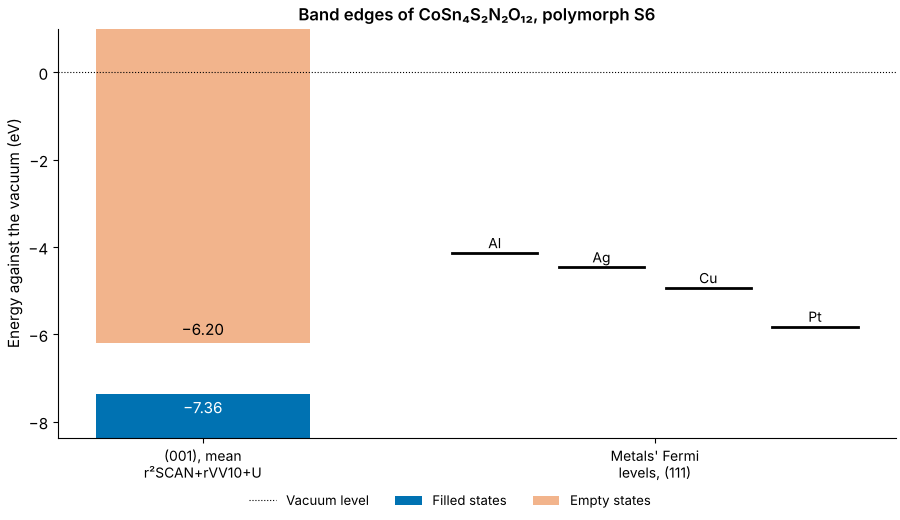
The band edges against the vacuum, face by face, beside the Fermi levels of metals as calculated in r²SCAN+rVV10. A mean is that of a slab's two unlike sides.

In r²SCAN+rVV10+U the (001) slab has no state as much as 0.15 eV inside the crystal's gap, on its k-mesh.

By the Schottky–Mott rule a metal of work function Φ has a barrier of Φ less the affinity for electrons, and of the ionisation energy less Φ for holes. A negative barrier means that carriers spill in. Real interfaces have states of their own, which draw the barriers toward a common value. The metals' work functions come from (111) slabs, calculated in r²SCAN+rVV10 by the same method. For each, the Fermi level and the planar average were:

```
Al, 9 layers, 20×20×1 mesh

 E-fermi :   4.0038     XC(G=0):  -7.6679     alpha+bet : -9.9940

−14.64 8.146; −13.14 8.146; −11.64 8.032; −10.14 3.371; −8.64 −3.695; −7.14 −11.490; −5.64 3.044; −4.14 −6.661; −2.64 −9.401; −1.14 3.188; 0.36 −9.142; 1.86 −6.858; 3.36 3.047; 4.86 −11.383; 6.36 −4.547; 7.86 2.814; 9.36 −13.411; 10.86 7.278; 12.36 8.130; 13.86 8.147; 15.36 8.145
```

So Al has 8.146 − (4.004) = 4.14 eV.

```
Ag, 9 layers, 20×20×1 mesh

 E-fermi :   3.0705     XC(G=0):  -8.9833     alpha+bet : -6.3007

−15.12 7.538; −13.62 7.537; −12.12 7.489; −10.62 5.384; −9.12 −10.134; −7.62 −4.396; −6.12 2.654; −4.62 −13.264; −3.12 0.235; −1.62 −0.237; −0.12 −13.071; 1.38 2.918; 2.88 −5.026; 4.38 −9.917; 5.88 3.656; 7.38 −9.875; 8.88 −4.741; 10.38 3.585; 11.88 7.450; 13.38 7.536; 14.88 7.538
```

So Ag has 7.538 − (3.070) = 4.47 eV.

```
Cu, 10 layers, 22×22×1 mesh

 E-fermi :   1.7365     XC(G=0):  -9.4817     alpha+bet : -7.3724

−14.81 6.679; −13.31 6.674; −11.81 6.627; −10.31 4.255; −8.81 −5.879; −7.31 −8.695; −5.81 −1.137; −4.31 0.255; −2.81 −7.567; −1.31 −7.301; 0.19 0.661; 1.69 −1.623; 3.19 −9.003; 4.69 −5.147; 6.19 1.355; 7.69 −3.765; 9.19 −9.046; 10.69 5.743; 12.19 6.656; 13.69 6.675; 15.19 6.680
```

So Cu has 6.679 − (1.736) = 4.94 eV.

```
Pt, 9 layers, 20×20×1 mesh

 E-fermi :   4.3449     XC(G=0): -10.1580     alpha+bet : -9.2344

−14.69 10.172; −13.19 10.170; −11.69 10.127; −10.19 6.765; −8.69 −10.223; −7.19 −10.721; −5.69 3.965; −4.19 −12.144; −2.69 −10.215; −1.19 3.995; 0.31 −12.902; 1.81 −9.117; 3.31 3.831; 4.81 −13.684; 6.31 −8.427; 7.81 4.113; 9.31 −14.334; 10.81 9.616; 12.31 10.164; 13.81 10.171; 15.31 10.172
```

So Pt has 10.172 − (4.345) = 5.83 eV.

The barriers are those on (001), as the mean of its two sides, in r²SCAN+rVV10+U, whose ionisation energy is 7.36 eV and affinity 6.20 eV.

| Metal | Φ on (111) (eV) | Barrier for electrons (eV) | Barrier for holes (eV) |
| --- | --- | --- | --- |
| Al | 4.14 | −2.05 | 3.22 |
| Ag | 4.47 | −1.73 | 2.90 |
| Cu | 4.94 | −1.25 | 2.42 |
| Pt | 5.83 | −0.37 | 1.54 |

## Wall times

VASP, r²SCAN+rVV10+U: the crystal of 42 atoms on a 4×3×1 mesh took 25 minutes on a machine with 16 CPU cores.

## Result

On (001), the lowest of the faces that give band edges in DFT, the ionisation energy is 7.36 ± 0.34 eV and the electron affinity 6.20 ± 0.34 eV in r²SCAN+rVV10+U, with a gap of 1.17 eV. These are the means of its two unlike sides. The error in eV is 0.006 for the inner cores' scatter, 0.050 for the field inside, 0.339 for the last step of the relaxation and 0.001 for the mesh, which combine as √(0.006² + 0.050² + 0.339² + 0.001²) = 0.343, and leaves out the functional's own.

By the Schottky–Mott rule, which ignores the interface's own states, the barrier for electrons from Al is none, and that for holes from Pt is 1.54 eV. Water's redox levels weren't simulated, so nothing is claimed about splitting it.

## Limits

The faces are clean and in vacuum. Water, adsorbates or another termination add dipoles, which would move these levels. Spin–orbit coupling is left out, and would move an edge that lies on a heavy element. An edge that lies in a shell with a U moves with that U, whose own error isn't in the bar, and multiplets are left out. There is no hybrid correction, since its run on the slab didn't finish.

## Warnings and later runs

These are from the report's output for this calculation, and apply here too.

The relaxation is unfinished on (001) (forces of up to 1.1 eV/Å), so the levels there may still move by more than any ± shows.
